# The electronic structure of Zn4Cu5Si2, state by state (part 2 of 2)

Zn4Cu5Si2 is treated as an alloy, with no charges. A search with a learned interatomic potential found its low states, of which a few were chosen to stand for the rest. The states were relaxed in DFT (VASP 6.6.1, r²SCAN+rVV10, PAW, a cutoff of 600 eV, no spin-orbit coupling and no U), keeping their symmetry. They were picked by the potential's energies, as the lowest states of the close polymorphs and of some unlike ones, with samples of the orderings, so some low states are left out. The relaxations used a coarser k-mesh than the final energies and bands. A structure is given by its space group, its conventional cell in Å and degrees, and one atom of each site, with its Wyckoff position and fractional coordinates. Wave vectors and meshes refer to the primitive cell that was calculated, which isn't always the one printed. An atom's neighbours are those within 1.2 times the distance of its nearest, with each distance scaled by the two atoms' covalent radii, and any within the sum of those radii.

F1-SQS, a special quasirandom structure of polymorph F1, has 44 atoms in the cell that was calculated.
Relaxed:
P1; a 8.012, b 8.066, c 10.159, α 109.5, β 109.6, γ 98.3
Zn 0.128 0.977 0.611
Zn 0.915 0.617 0.024
Zn 0.129 0.626 0.506
Zn 0.192 0.214 0.146
Zn 0.246 0.814 0.796
Zn 0.486 0.716 0.677
Zn 0.106 0.281 0.375
Zn 0.376 0.868 0.499
Zn 0.877 0.036 0.405
Zn 0.271 0.036 0.332
Zn 0.823 0.125 0.962
Zn 0.160 0.870 0.024
Zn 0.975 0.548 0.780
Zn 0.572 0.543 0.848
Zn 0.928 0.960 0.146
Zn 0.630 0.779 0.409
Si 0.202 0.407 0.658
Si 0.323 0.615 0.954
Si 0.007 0.455 0.201
Si 0.445 0.467 0.145
Si 0.517 0.973 0.213
Si 0.695 0.714 0.158
Si 0.418 0.218 0.624
Si 0.560 0.321 0.343
Cu 0.367 0.526 0.380
Cu 0.790 0.538 0.324
Cu 0.582 0.879 0.979
Cu 0.663 0.375 0.030
Cu 0.486 0.056 0.795
Cu 0.314 0.289 0.855
Cu 0.065 0.040 0.853
Cu 0.271 0.697 0.201
Cu 0.889 0.724 0.613
Cu 0.027 0.784 0.321
Cu 0.640 0.471 0.608
Cu 0.727 0.970 0.680
Cu 0.420 0.130 0.036
Cu 0.083 0.378 0.974
Cu 0.623 0.128 0.493
Cu 0.815 0.790 0.849
Cu 0.738 0.305 0.792
Cu 0.758 0.200 0.205
Cu 0.965 0.212 0.685
Cu 0.882 0.373 0.501
Zn has 9 to 12 neighbours at 2.44–2.76 Å (uncounted ones from 2.73); Cu has 11 or 12 neighbours at 2.37–2.81 Å; Si has 8 to 12 neighbours at 2.37–2.74 Å (uncounted ones from 2.63).
Volume 12.69 Å³/atom. Energy +101.6 meV/atom above DFT's lowest, where the learned potential had +94.4 above its own lowest of these.
On the final k-mesh, 5×5×4, the largest force is 0.035 eV/Å.
It is a metal, with 0.245 states per eV and atom at the Fermi level, whose weight in the atoms' spheres is 34% Cu d, 15% Cu p, 15% Zn p, 10% Si p and 8% Zn s.
The relaxation and the bands in r²SCAN+rVV10 took 28751 s on 16 CPU cores (Intel(R) Xeon(R) Processor).

F2-1, one ordering of polymorph F2, has 44 atoms in the cell that was calculated.
Its relaxation, from the learned potential's structure, with the volume in Å³/atom, the pressure in GPa, the largest force in eV/Å and the energy in meV/atom above the last step's:
13.014 -2.87 0.150 +3.71
12.885 -1.70 0.077 +1.22
12.669 +0.52 0.060 +0.16
12.713 -0.20 0.027 +0.03
12.704 +0.12 0.004 0.00
Relaxed:
C2; a 17.109, b 11.506, c 5.679, α 90.0, β 90.0, γ 90.0
Zn 4c 0.064 0.254 0.190
Zn 4c 0.580 0.514 0.771
Zn 4c 0.934 0.718 0.750
Zn 4c 0.936 0.516 0.218
Zn 4c 0.250 0.255 0.737
Zn 4c 0.744 0.493 0.262
Zn 4c 0.743 0.495 0.740
Zn 4c 0.253 0.261 0.261
Si 4c 0.919 0.500 0.759
Si 4c 0.917 0.740 0.250
Si 4c 0.084 0.252 0.757
Si 4c 0.582 0.508 0.241
Cu 2b 0.000 0.377 0.500
Cu 2b 0.000 0.135 0.500
Cu 4c 0.658 0.636 0.485
Cu 4c 0.153 0.381 0.502
Cu 4c 0.352 0.369 0.512
Cu 4c 0.837 0.617 0.497
Cu 4c 0.830 0.621 0.002
Cu 4c 0.346 0.365 0.988
Cu 4c 0.162 0.383 0.996
Cu 4c 0.669 0.633 0.011
Cu 2b 0.000 0.876 0.500
Cu 2a 0.000 0.871 0.000
Zn has 8 to 11 neighbours at 2.47–2.81 Å (uncounted ones from 2.75); Cu has 11 to 14 neighbours at 2.37–3.10 Å (uncounted ones from 3.08); Si has 8 or 9 neighbours at 2.37–2.76 Å (uncounted ones from 2.75).

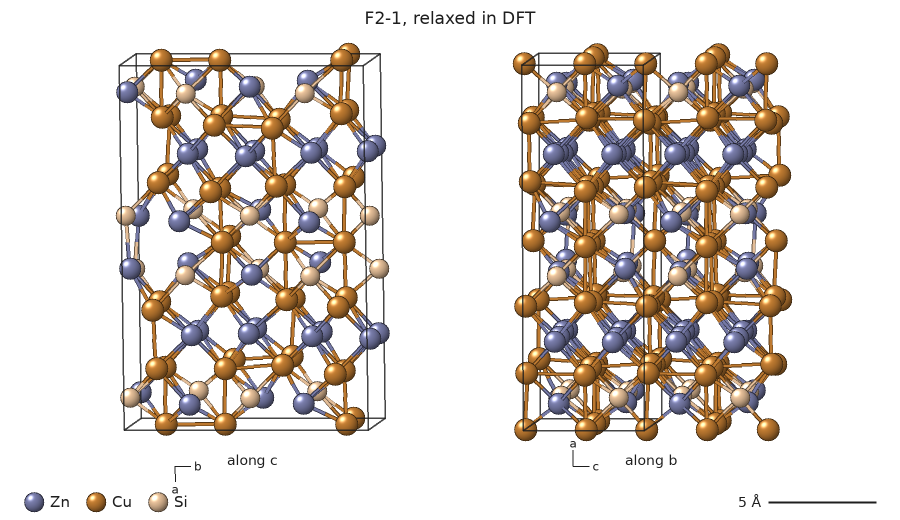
F2-1, relaxed in DFT, seen along c (left) and along b (right), with its conventional cell outlined.

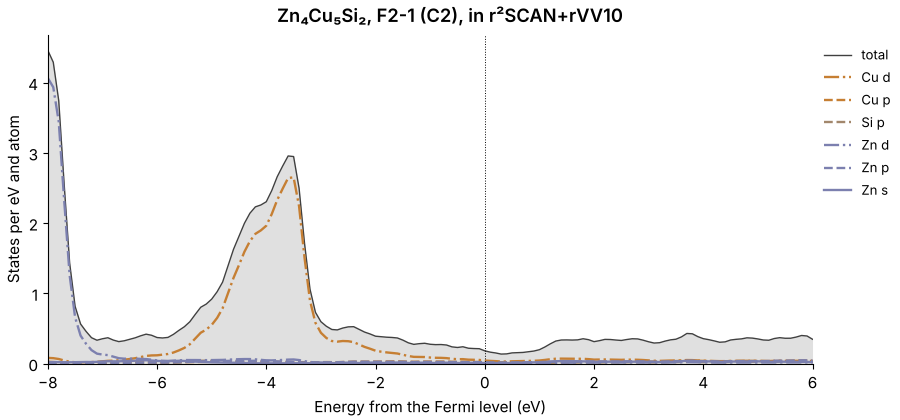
Density of states of F2-1, smeared by 0.1 eV. It is a metal. No bands along a path were calculated for this cell of 44 atoms.

F2-177, an ordering of polymorph F2, has 44 atoms in the cell that was calculated.
Its relaxation, from the learned potential's structure, with the volume in Å³/atom, the pressure in GPa, the largest force in eV/Å and the energy in meV/atom above the last step's:
13.285 -4.79 1.588 +54.14
13.218 -4.43 1.373 +40.19
13.090 -3.44 1.010 +23.21
12.986 -2.51 0.731 +13.85
12.902 -1.72 0.695 +8.22
12.803 -0.63 0.317 +3.18
12.686 +0.74 0.404 +2.36
12.701 +0.86 0.876 +3.07
12.766 +0.51 0.364 +2.33
12.838 -0.84 0.619 +3.08
12.778 -0.27 0.466 +2.66
12.755 +0.06 0.279 +0.81
12.755 +0.05 0.413 +1.42
12.766 -0.09 0.236 +0.85
12.777 -0.30 0.238 +0.57
12.748 +0.04 0.422 +0.60
12.728 +0.16 0.337 +0.63
12.745 +0.04 0.111 +0.24
12.744 +0.01 0.137 +0.14
12.747 -0.06 0.067 +0.06
12.743 +0.02 0.087 +0.09
12.744 0.00 0.048 +0.03
12.744 +0.02 0.048 +0.03
12.747 +0.10 0.007 0.00
Relaxed:
P1; a 5.762, b 10.276, c 10.296, α 66.9, β 90.0, γ 89.8
Zn 0.729 0.236 0.242
Zn 0.273 0.244 0.253
Zn 0.725 0.501 0.987
Zn 0.987 0.448 0.204
Zn 0.220 0.442 0.423
Zn 0.764 0.650 0.237
Zn 0.774 0.103 0.061
Zn 0.758 0.826 0.349
Zn 0.267 0.004 0.491
Zn 0.737 0.747 0.764
Zn 0.266 0.757 0.765
Zn 0.736 0.001 0.480
Zn 0.518 0.877 0.126
Zn 0.232 0.930 0.904
Zn 0.239 0.801 0.349
Zn 0.773 0.580 0.562
Si 0.762 0.338 0.826
Si 0.230 0.093 0.060
Si 0.248 0.662 0.185
Si 0.763 0.415 0.436
Si 0.277 0.516 0.992
Cu 0.491 0.371 0.631
Cu 0.501 0.135 0.861
Cu 0.470 0.296 0.008
Cu 0.483 0.527 0.775
Cu 0.524 0.715 0.992
Cu 0.511 0.463 0.220
Cu 0.988 0.701 0.985
Cu 0.021 0.538 0.790
Cu 0.026 0.313 0.032
Cu 0.155 0.292 0.810
Si 0.236 0.578 0.578
Si 0.234 0.169 0.661
Si 0.768 0.931 0.901
Cu 0.989 0.874 0.123
Cu 0.495 0.775 0.552
Cu 0.479 0.028 0.265
Cu 0.508 0.226 0.470
Cu 0.520 0.985 0.700
Cu 0.986 0.965 0.690
Cu 0.992 0.214 0.453
Cu 0.017 0.038 0.279
Cu 0.004 0.786 0.561
Cu 0.825 0.191 0.688
Zn has 8 to 13 neighbours at 2.47–3.03 Å (uncounted ones from 2.77); Cu has 9 to 14 neighbours at 2.33–3.18 Å (uncounted ones from 2.97); Si has 8 to 10 neighbours at 2.33–2.74 Å (uncounted ones from 2.77).

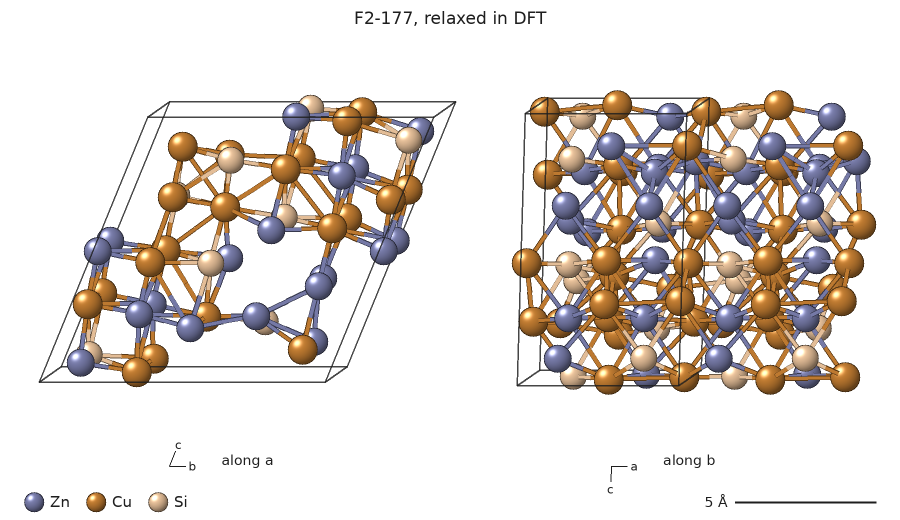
F2-177, relaxed in DFT, seen along a (left) and along b (right), with its conventional cell outlined.

Volume 12.75 Å³/atom. Energy +35.2 meV/atom above DFT's lowest, where the learned potential had +34.4 above its own lowest of these.
On the final k-mesh, 6×4×4, the largest force is 0.061 eV/Å.
It is a metal, with 0.208 states per eV and atom at the Fermi level, whose weight in the atoms' spheres is 36% Cu d, 16% Cu p, 16% Zn p, 12% Si p and 6% Zn s.
The relaxation and the bands in r²SCAN+rVV10 took 7655 s on 16 CPU cores (Intel(R) Xeon(R) Processor), not counting earlier runs of it.
The density of states per eV and atom, smeared by 0.1 eV, against the energy in eV from the Fermi level. An orbital's share counts only what lies in the atoms' spheres. Energies with no states are left out. Columns: total, Zn d, Cu d.
-8.0: 3.56 3.22 0.06
-7.8: 3.40 3.13 0.05
-7.6: 1.82 1.63 0.03
-7.4: 0.77 0.59 0.02
-7.2: 0.32 0.16 0.02
-7.0: 0.29 0.10 0.03
-6.8: 0.31 0.08 0.04
-6.6: 0.33 0.07 0.06
-6.4: 0.35 0.06 0.07
-6.2: 0.38 0.05 0.10
-6.0: 0.36 0.04 0.11
-5.8: 0.43 0.04 0.16
-5.6: 0.51 0.04 0.21
-5.4: 0.64 0.04 0.31
-5.2: 0.74 0.04 0.41
-5.0: 0.85 0.04 0.52
-4.8: 1.11 0.04 0.76
-4.6: 1.60 0.05 1.20
-4.4: 1.86 0.05 1.48
-4.2: 2.19 0.05 1.81
-4.0: 2.29 0.05 1.94
-3.8: 2.45 0.05 2.13
-3.6: 2.53 0.05 2.22
-3.4: 2.26 0.04 1.99
-3.2: 1.49 0.03 1.29
-3.0: 1.01 0.02 0.84
-2.8: 0.74 0.01 0.56
-2.6: 0.58 0.01 0.39
-2.4: 0.52 0.01 0.31
-2.2: 0.46 0.01 0.25
-2.0: 0.41 0.01 0.20
-1.8: 0.38 0.01 0.17
-1.6: 0.33 0.01 0.13
-1.4: 0.31 0.01 0.11
-1.2: 0.29 0.01 0.10
-1.0: 0.30 0.01 0.10
-0.8: 0.26 0.01 0.08
-0.6: 0.24 0.01 0.07
-0.4: 0.23 0.01 0.06
-0.2: 0.21 0.01 0.05
0.0: 0.21 0.01 0.05
0.2: 0.20 0.01 0.05
0.4: 0.23 0.01 0.05
0.6: 0.19 0.01 0.04
0.8: 0.20 0.01 0.04
1.0: 0.24 0.01 0.05
1.2: 0.26 0.01 0.05
1.4: 0.28 0.01 0.06
1.6: 0.28 0.01 0.05
1.8: 0.32 0.01 0.06
2.0: 0.31 0.01 0.05
2.2: 0.32 0.02 0.05
2.4: 0.35 0.02 0.06
2.6: 0.34 0.02 0.05
2.8: 0.33 0.02 0.05
3.0: 0.33 0.02 0.05
3.2: 0.32 0.02 0.04
3.4: 0.32 0.02 0.04
3.6: 0.36 0.02 0.04
3.8: 0.37 0.02 0.04
4.0: 0.35 0.02 0.04
4.2: 0.33 0.02 0.04
4.4: 0.34 0.02 0.04
4.6: 0.34 0.02 0.04
4.8: 0.36 0.02 0.04
5.0: 0.35 0.02 0.04
5.2: 0.36 0.02 0.04
5.4: 0.36 0.02 0.04
5.6: 0.35 0.02 0.04
5.8: 0.38 0.02 0.04
6.0: 0.36 0.02 0.04
6.2: 0.35 0.02 0.04

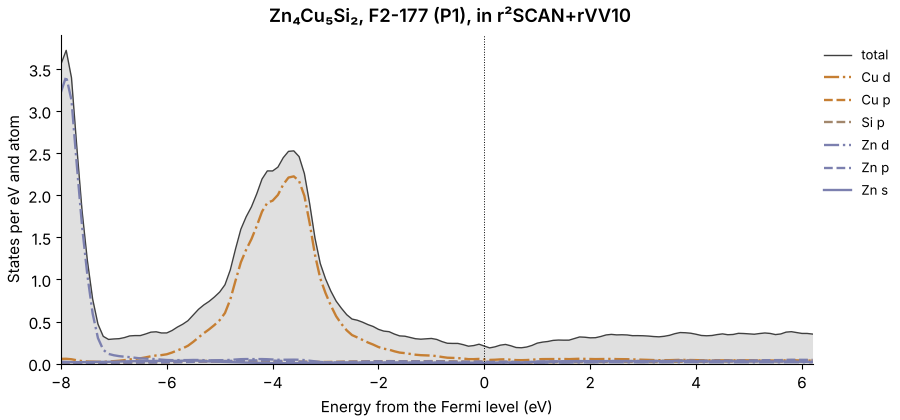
Density of states of F2-177, smeared by 0.1 eV. It is a metal. No bands along a path were calculated for this cell of 44 atoms.

F2-227, an ordering of polymorph F2, has 44 atoms in the cell that was calculated.
Its relaxation, from the learned potential's structure, with the volume in Å³/atom, the pressure in GPa, the largest force in eV/Å and the energy in meV/atom above the last step's:
13.285 -4.58 1.411 +46.50
13.195 -3.97 1.192 +27.56
13.013 -2.50 0.908 +10.01
12.888 -1.11 0.634 +3.72
12.753 +0.49 0.466 +2.28
12.699 +0.90 0.239 +1.64
12.755 +0.42 0.314 +1.22
12.834 -0.56 0.258 +0.66
12.794 -0.11 0.238 +0.43
12.746 +0.37 0.195 +0.83
12.776 +0.19 0.181 +0.36
12.787 -0.05 0.206 +0.27
12.798 -0.14 0.198 +0.29
12.781 +0.03 0.099 +0.09
12.785 +0.01 0.082 +0.04
12.785 +0.30 0.038 0.00
12.807 -0.24 0.037 +0.03
12.794 -0.05 0.018 0.00
Relaxed:
P1; a 5.836, b 10.236, c 10.282, α 113.6, β 90.1, γ 90.0
Zn 0.178 0.696 0.811
Zn 0.742 0.341 0.230
Zn 0.225 0.560 0.415
Zn 0.268 0.749 0.257
Zn 0.725 0.768 0.251
Zn 0.274 0.488 0.999
Zn 0.482 0.464 0.771
Zn 0.972 0.544 0.194
Zn 0.246 0.199 0.333
Zn 0.779 0.413 0.553
Zn 0.825 0.808 0.690
Zn 0.235 0.074 0.907
Zn 0.261 0.239 0.764
Zn 0.741 0.251 0.755
Zn 0.281 0.993 0.496
Zn 0.750 0.166 0.344
Si 0.761 0.908 0.086
Cu 0.724 0.506 0.982
Cu 0.501 0.626 0.629
Cu 0.516 0.874 0.874
Cu 0.464 0.717 0.024
Cu 0.532 0.286 0.986
Cu 0.519 0.538 0.220
Cu 0.980 0.301 0.982
Cu 0.016 0.458 0.785
Cu 0.018 0.703 0.041
Si 0.770 0.578 0.429
Si 0.256 0.334 0.172
Si 0.757 0.667 0.844
Si 0.223 0.921 0.069
Cu 0.726 0.004 0.482
Cu 0.523 0.115 0.113
Cu 0.979 0.126 0.119
Cu 0.482 0.226 0.546
Cu 0.468 0.970 0.268
Cu 0.520 0.772 0.472
Cu 0.528 0.015 0.704
Cu 0.986 0.031 0.687
Cu 0.986 0.789 0.458
Cu 0.024 0.962 0.292
Cu 0.016 0.205 0.549
Si 0.769 0.078 0.903
Si 0.248 0.833 0.660
Si 0.223 0.423 0.567
Zn has 8 to 12 neighbours at 2.44–2.99 Å (uncounted ones from 2.78); Cu has 11 to 13 neighbours at 2.35–3.06 Å (uncounted ones from 2.93); Si has 7 to 9 neighbours at 2.35–2.71 Å (uncounted ones from 2.70, among them Si).

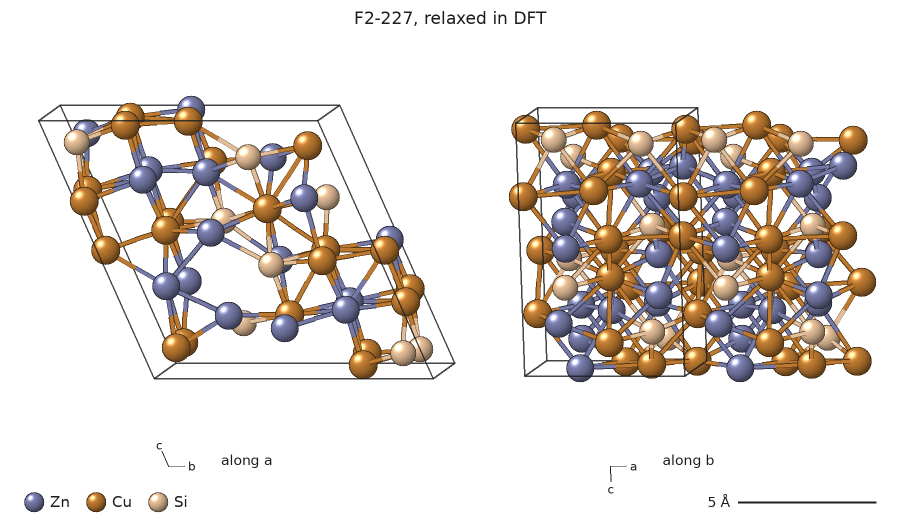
F2-227, relaxed in DFT, seen along a (left) and along b (right), with its conventional cell outlined.

Volume 12.79 Å³/atom. Energy +43.6 meV/atom above DFT's lowest, where the learned potential had +43.9 above its own lowest of these.
On the final k-mesh, 6×4×4, the largest force is 0.065 eV/Å.
It is a metal, with 0.207 states per eV and atom at the Fermi level, whose weight in the atoms' spheres is 36% Cu d, 16% Cu p, 15% Zn p, 11% Si p and 6% Zn s.
The relaxation and the bands in r²SCAN+rVV10 took 23826 s on 16 CPU cores (AMD EPYC).
The density of states per eV and atom, smeared by 0.1 eV, against the energy in eV from the Fermi level. An orbital's share counts only what lies in the atoms' spheres. Energies with no states are left out. Columns: total, Zn d, Cu d.
-8.0: 3.80 3.44 0.06
-7.8: 3.68 3.38 0.06
-7.6: 1.96 1.76 0.03
-7.4: 0.61 0.43 0.02
-7.2: 0.35 0.17 0.02
-7.0: 0.30 0.11 0.03
-6.8: 0.31 0.09 0.04
-6.6: 0.32 0.07 0.05
-6.4: 0.34 0.06 0.07
-6.2: 0.34 0.05 0.08
-6.0: 0.37 0.05 0.11
-5.8: 0.48 0.05 0.17
-5.6: 0.51 0.04 0.21
-5.4: 0.55 0.04 0.26
-5.2: 0.66 0.04 0.36
-5.0: 0.83 0.04 0.49
-4.8: 1.14 0.05 0.78
-4.6: 1.58 0.06 1.18
-4.4: 1.99 0.06 1.58
-4.2: 2.16 0.05 1.78
-4.0: 2.27 0.05 1.91
-3.8: 2.29 0.04 1.97
-3.6: 2.42 0.04 2.12
-3.4: 2.06 0.04 1.81
-3.2: 1.43 0.03 1.23
-3.0: 1.05 0.02 0.86
-2.8: 1.00 0.02 0.80
-2.6: 0.84 0.02 0.64
-2.4: 0.57 0.01 0.36
-2.2: 0.49 0.01 0.27
-2.0: 0.42 0.01 0.21
-1.8: 0.36 0.01 0.16
-1.6: 0.32 0.01 0.13
-1.4: 0.33 0.01 0.12
-1.2: 0.30 0.01 0.10
-1.0: 0.29 0.01 0.09
-0.8: 0.27 0.01 0.08
-0.6: 0.26 0.01 0.07
-0.4: 0.22 0.01 0.06
-0.2: 0.21 0.01 0.05
0.0: 0.21 0.01 0.05
0.2: 0.18 0.01 0.04
0.4: 0.19 0.01 0.04
0.6: 0.20 0.01 0.04
0.8: 0.22 0.01 0.05
1.0: 0.26 0.01 0.05
1.2: 0.27 0.01 0.05
1.4: 0.30 0.01 0.06
1.6: 0.32 0.01 0.06
1.8: 0.32 0.01 0.06
2.0: 0.31 0.01 0.05
2.2: 0.33 0.02 0.05
2.4: 0.33 0.02 0.05
2.6: 0.33 0.02 0.05
2.8: 0.32 0.01 0.05
3.0: 0.33 0.02 0.05
3.2: 0.32 0.01 0.04
3.4: 0.34 0.02 0.04
3.6: 0.38 0.02 0.05
3.8: 0.37 0.02 0.04
4.0: 0.34 0.02 0.04
4.2: 0.33 0.02 0.04
4.4: 0.33 0.02 0.04
4.6: 0.30 0.01 0.03
4.8: 0.35 0.02 0.04
5.0: 0.37 0.02 0.04
5.2: 0.37 0.02 0.04
5.4: 0.35 0.02 0.04
5.6: 0.38 0.02 0.04
5.8: 0.39 0.02 0.04
6.0: 0.33 0.02 0.03

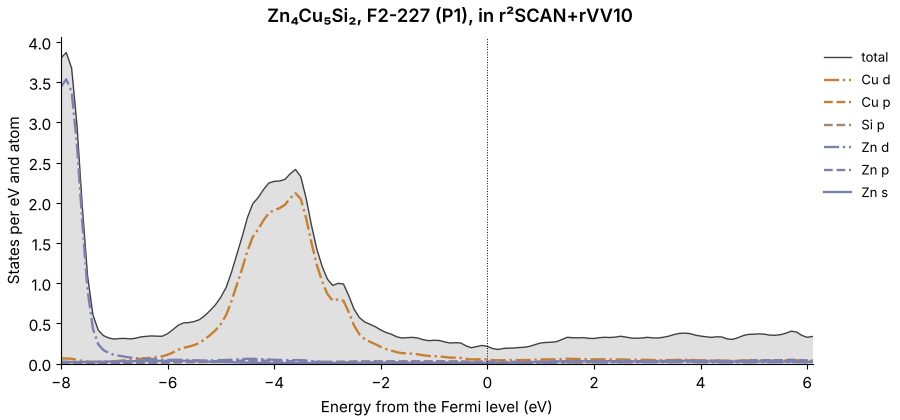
Density of states of F2-227, smeared by 0.1 eV. It is a metal. No bands along a path were calculated for this cell of 44 atoms.

F2-370, an ordering of polymorph F2, has 44 atoms in the cell that was calculated.
Relaxed:
P1; a 6.096, b 10.200, c 10.291, α 61.8, β 87.4, γ 87.9
Zn 0.171 0.186 0.702
Zn 0.764 0.906 0.907
Zn 0.297 0.740 0.742
Zn 0.434 0.979 0.731
Zn 0.603 0.024 0.265
Zn 0.590 0.770 0.540
Zn 0.013 0.816 0.538
Zn 0.760 0.169 0.662
Zn 0.823 0.325 0.788
Zn 0.480 0.874 0.108
Zn 0.419 0.480 0.230
Zn 0.567 0.273 0.018
Zn 0.980 0.554 0.789
Zn 0.868 0.086 0.011
Zn 0.234 0.325 0.849
Zn 0.151 0.445 0.451
Si 0.695 0.727 0.327
Si 0.251 0.592 0.573
Si 0.731 0.025 0.510
Cu 0.712 0.769 0.759
Cu 0.332 0.005 0.482
Cu 0.492 0.380 0.620
Cu 0.502 0.123 0.877
Cu 0.445 0.242 0.475
Cu 0.996 0.062 0.309
Cu 0.025 0.210 0.452
Cu 0.029 0.958 0.690
Cu 0.848 0.559 0.555
Cu 0.323 0.831 0.357
Cu 0.158 0.937 0.946
Si 0.140 0.683 0.153
Si 0.742 0.435 0.406
Cu 0.257 0.088 0.105
Si 0.696 0.521 0.993
Si 0.278 0.242 0.239
Cu 0.691 0.266 0.261
Cu 0.293 0.479 0.991
Si 0.018 0.869 0.220
Cu 0.432 0.722 0.974
Cu 0.542 0.523 0.767
Cu 0.968 0.308 0.053
Cu 0.010 0.691 0.939
Cu 0.009 0.442 0.205
Cu 0.736 0.644 0.148
Zn has 8 to 12 neighbours at 2.38–2.84 Å (uncounted ones from 2.65); Cu has 10 to 12 neighbours at 2.29–2.90 Å (uncounted ones from 2.77); Si has 6 to 12 neighbours at 2.29–2.79 Å (uncounted ones from 2.70).
Volume 12.81 Å³/atom. Energy +59.6 meV/atom above DFT's lowest, where the learned potential had +58.4 above its own lowest of these.
On the final k-mesh, 6×4×4, the largest force is 0.059 eV/Å.
It is a metal, with 0.212 states per eV and atom at the Fermi level, whose weight in the atoms' spheres is 35% Cu d, 17% Zn p, 16% Cu p, 10% Si p and 7% Zn s.
The relaxation and the bands in r²SCAN+rVV10 took 18884 s on 16 CPU cores (AMD EPYC), not counting earlier runs of it.

F2-42, an ordering of polymorph F2, has 44 atoms in the cell that was calculated.
Its relaxation, from the learned potential's structure, with the volume in Å³/atom, the pressure in GPa, the largest force in eV/Å and the energy in meV/atom above the last step's:
13.285 -5.04 1.625 +54.57
13.226 -4.73 1.307 +39.30
13.149 -4.17 1.137 +28.38
13.072 -3.61 0.984 +20.14
12.980 -2.79 0.777 +11.62
12.828 -1.30 0.738 +4.58
12.661 +0.83 0.443 +1.70
12.700 +0.37 0.844 +2.23
12.746 -0.16 0.629 +1.46
12.746 -0.14 0.629 +1.46
12.730 +0.04 0.068 +0.12
12.729 -0.02 0.050 +0.10
12.729 -0.02 0.009 0.00
Relaxed:
P1; a 5.654, b 10.323, c 10.328, α 68.3, β 90.0, γ 89.8
Zn 0.812 0.330 0.805
Zn 0.234 0.091 0.064
Zn 0.249 0.652 0.220
Zn 0.783 0.452 0.424
Zn 0.264 0.496 0.000
Zn 0.737 0.236 0.250
Zn 0.260 0.239 0.247
Zn 0.738 0.509 0.988
Zn 0.006 0.712 0.973
Zn 0.753 0.789 0.354
Zn 0.210 0.581 0.537
Zn 0.199 0.179 0.680
Zn 0.756 0.935 0.906
Zn 0.258 0.014 0.482
Zn 0.742 0.004 0.493
Zn 0.243 0.939 0.911
Cu 0.496 0.379 0.623
Cu 0.510 0.146 0.858
Cu 0.516 0.291 0.020
Cu 0.484 0.538 0.768
Cu 0.487 0.713 0.988
Cu 0.505 0.455 0.221
Cu 0.994 0.452 0.209
Cu 0.020 0.558 0.776
Cu 0.989 0.298 0.037
Si 0.243 0.416 0.418
Si 0.745 0.656 0.186
Si 0.240 0.336 0.830
Si 0.757 0.087 0.071
Cu 0.722 0.748 0.767
Si 0.282 0.755 0.766
Cu 0.502 0.870 0.130
Cu 0.992 0.868 0.131
Cu 0.490 0.779 0.550
Cu 0.512 0.019 0.278
Cu 0.509 0.228 0.467
Cu 0.490 0.976 0.700
Cu 0.008 0.951 0.701
Cu 0.991 0.223 0.453
Cu 0.989 0.023 0.285
Cu 0.012 0.788 0.560
Si 0.764 0.165 0.665
Si 0.249 0.825 0.343
Si 0.758 0.583 0.583
Zn has 8 to 14 neighbours at 2.44–3.01 Å (uncounted ones from 2.74); Cu has 11 to 13 neighbours at 2.36–3.07 Å (uncounted ones from 2.97); Si has 8 or 9 neighbours at 2.36–2.74 Å (uncounted ones from 2.78).

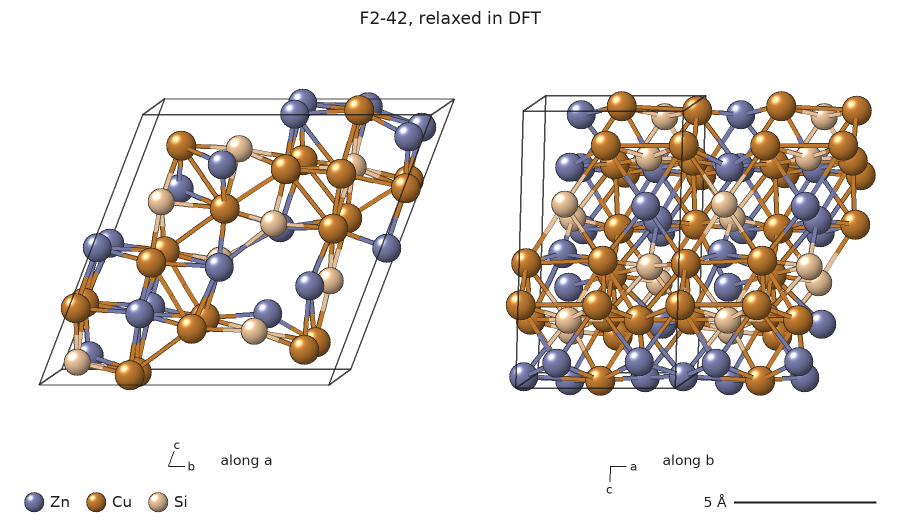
F2-42, relaxed in DFT, seen along a (left) and along b (right), with its conventional cell outlined.

Volume 12.73 Å³/atom. Energy +14.7 meV/atom above DFT's lowest, where the learned potential had +16.0 above its own lowest of these.
On the final k-mesh, 6×4×4, the largest force is 0.046 eV/Å.
It is a metal, with 0.179 states per eV and atom at the Fermi level, whose weight in the atoms' spheres is 35% Cu d, 17% Cu p, 15% Zn p, 12% Si p and 7% Zn s.
The relaxation and the bands in r²SCAN+rVV10 took 9321 s on 16 CPU cores (AMD EPYC), not counting earlier runs of it.
The density of states per eV and atom, smeared by 0.1 eV, against the energy in eV from the Fermi level. An orbital's share counts only what lies in the atoms' spheres. Energies with no states are left out. Columns: total, Zn d, Cu d.
-8.0: 4.51 4.13 0.08
-7.8: 3.46 3.20 0.05
-7.6: 1.20 1.04 0.02
-7.4: 0.51 0.34 0.02
-7.2: 0.32 0.15 0.02
-7.0: 0.33 0.12 0.03
-6.8: 0.33 0.09 0.04
-6.6: 0.33 0.07 0.06
-6.4: 0.36 0.06 0.07
-6.2: 0.41 0.06 0.11
-6.0: 0.39 0.05 0.12
-5.8: 0.40 0.04 0.15
-5.6: 0.44 0.04 0.18
-5.4: 0.61 0.05 0.29
-5.2: 0.78 0.05 0.43
-5.0: 0.99 0.05 0.61
-4.8: 1.21 0.05 0.83
-4.6: 1.73 0.06 1.32
-4.4: 2.07 0.06 1.66
-4.2: 2.16 0.05 1.79
-4.0: 2.31 0.04 1.97
-3.8: 2.59 0.05 2.27
-3.6: 2.69 0.05 2.40
-3.4: 2.05 0.04 1.82
-3.2: 1.10 0.02 0.93
-3.0: 0.87 0.01 0.71
-2.8: 0.68 0.01 0.50
-2.6: 0.59 0.01 0.39
-2.4: 0.52 0.01 0.30
-2.2: 0.44 0.01 0.23
-2.0: 0.41 0.01 0.19
-1.8: 0.37 0.01 0.16
-1.6: 0.33 0.01 0.13
-1.4: 0.30 0.01 0.11
-1.2: 0.31 0.01 0.10
-1.0: 0.27 0.01 0.08
-0.8: 0.26 0.01 0.08
-0.6: 0.28 0.01 0.08
-0.4: 0.21 0.01 0.05
-0.2: 0.19 0.01 0.05
0.0: 0.18 0.01 0.04
0.2: 0.17 0.01 0.04
0.4: 0.15 0.01 0.03
0.6: 0.18 0.01 0.04
0.8: 0.20 0.01 0.04
1.0: 0.23 0.01 0.05
1.2: 0.28 0.01 0.06
1.4: 0.33 0.01 0.07
1.6: 0.30 0.01 0.06
1.8: 0.31 0.01 0.06
2.0: 0.33 0.01 0.06
2.2: 0.36 0.02 0.06
2.4: 0.32 0.02 0.05
2.6: 0.33 0.02 0.05
2.8: 0.32 0.01 0.05
3.0: 0.34 0.02 0.05
3.2: 0.34 0.02 0.04
3.4: 0.35 0.02 0.04
3.6: 0.37 0.02 0.04
3.8: 0.38 0.02 0.04
4.0: 0.35 0.02 0.04
4.2: 0.32 0.02 0.04
4.4: 0.33 0.01 0.04
4.6: 0.35 0.02 0.04
4.8: 0.36 0.02 0.04
5.0: 0.36 0.02 0.04
5.2: 0.33 0.02 0.04
5.4: 0.35 0.02 0.04
5.6: 0.35 0.02 0.04
5.8: 0.38 0.02 0.04
6.0: 0.36 0.02 0.04

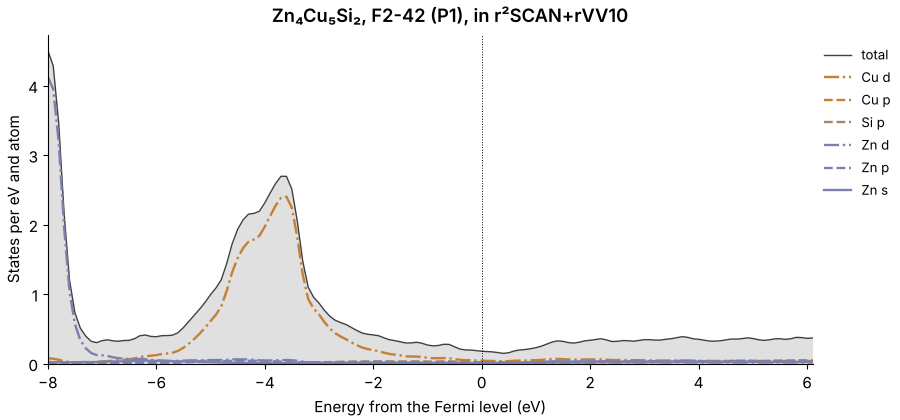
Density of states of F2-42, smeared by 0.1 eV. It is a metal. No bands along a path were calculated for this cell of 44 atoms.

F2-92, an ordering of polymorph F2, has 44 atoms in the cell that was calculated.
Its relaxation, from the learned potential's structure, with the volume in Å³/atom, the pressure in GPa, the largest force in eV/Å and the energy in meV/atom above the last step's:
13.285 -4.76 1.599 +53.72
13.219 -4.41 1.280 +36.09
13.127 -3.74 1.104 +24.07
13.052 -3.13 0.945 +16.26
12.967 -2.40 0.901 +10.01
12.825 -0.97 0.558 +2.78
12.698 +0.64 0.671 +2.76
12.713 +0.64 0.508 +1.67
12.751 +0.21 0.208 +0.62
12.779 -0.18 0.348 +1.25
12.774 -0.22 0.163 +0.27
12.755 -0.04 0.157 +0.20
12.753 0.00 0.082 +0.09
12.749 -0.01 0.133 +0.12
12.751 +0.05 0.045 +0.01
12.754 -0.04 0.060 +0.02
12.753 +0.06 0.021 0.00
Relaxed:
P1; a 5.658, b 10.332, c 10.341, α 111.8, β 90.0, γ 90.0
Zn 0.195 0.317 0.185
Zn 0.771 0.093 0.939
Zn 0.747 0.650 0.784
Zn 0.217 0.457 0.579
Zn 0.738 0.504 0.000
Zn 0.736 0.240 0.753
Zn 0.261 0.511 0.004
Zn 0.253 0.787 0.650
Zn 0.782 0.580 0.452
Zn 0.809 0.195 0.327
Zn 0.225 0.938 0.092
Zn 0.747 0.014 0.521
Zn 0.253 0.744 0.232
Zn 0.746 0.741 0.230
Zn 0.254 0.012 0.518
Zn 0.511 0.970 0.302
Cu 0.265 0.231 0.754
Cu 0.499 0.378 0.377
Cu 0.503 0.135 0.139
Cu 0.489 0.295 0.979
Cu 0.503 0.531 0.225
Cu 0.507 0.722 0.018
Cu 0.489 0.451 0.776
Cu 0.008 0.448 0.788
Cu 0.991 0.711 0.015
Cu 0.997 0.540 0.219
Cu 0.008 0.301 0.963
Si 0.756 0.420 0.581
Si 0.251 0.657 0.820
Si 0.758 0.335 0.168
Si 0.247 0.092 0.924
Cu 0.497 0.875 0.875
Cu 0.002 0.869 0.867
Cu 0.504 0.783 0.450
Cu 0.497 0.018 0.723
Cu 0.490 0.230 0.536
Cu 0.989 0.964 0.303
Cu 0.012 0.227 0.552
Cu 0.004 0.021 0.718
Cu 0.997 0.792 0.449
Si 0.761 0.925 0.086
Si 0.238 0.172 0.337
Si 0.751 0.821 0.655
Si 0.243 0.584 0.418
Zn has 8 to 14 neighbours at 2.45–3.10 Å (uncounted ones from 2.73); Cu has 11 to 13 neighbours at 2.37–3.04 Å (uncounted ones from 3.00); Si has 8 or 9 neighbours at 2.37–2.73 Å (uncounted ones from 2.76).

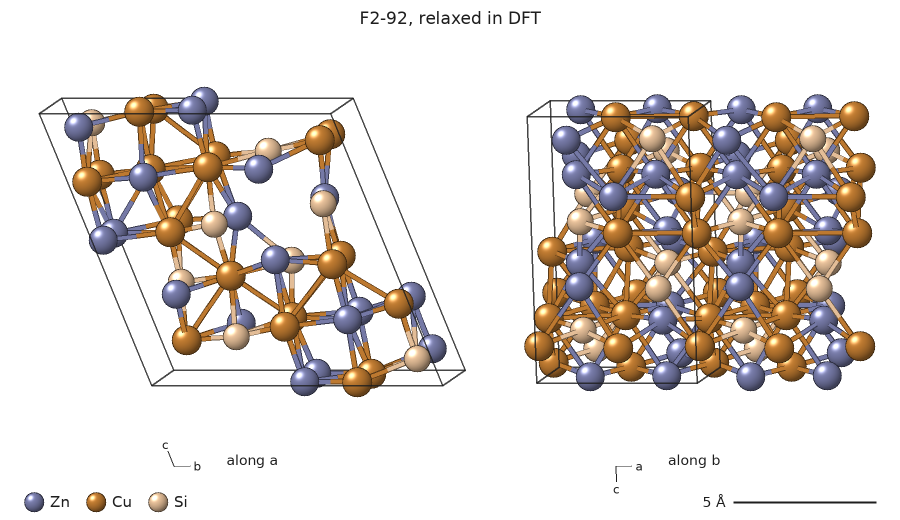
F2-92, relaxed in DFT, seen along a (left) and along b (right), with its conventional cell outlined.

Volume 12.75 Å³/atom. Energy +20.2 meV/atom above DFT's lowest, where the learned potential had +20.0 above its own lowest of these.
On the final k-mesh, 6×4×4, the largest force is 0.045 eV/Å.
It is a metal, with 0.189 states per eV and atom at the Fermi level, whose weight in the atoms' spheres is 36% Cu d, 16% Cu p, 14% Zn p, 13% Si p and 6% Zn s.
The relaxation and the bands in r²SCAN+rVV10 took 26210 s on 16 CPU cores (AMD EPYC).
The density of states per eV and atom, smeared by 0.1 eV, against the energy in eV from the Fermi level. An orbital's share counts only what lies in the atoms' spheres. Energies with no states are left out. Columns: total, Zn d, Cu d.
-8.0: 4.28 3.91 0.07
-7.8: 3.60 3.32 0.06
-7.6: 1.38 1.21 0.03
-7.4: 0.51 0.34 0.02
-7.2: 0.34 0.16 0.02
-7.0: 0.33 0.12 0.03
-6.8: 0.33 0.10 0.04
-6.6: 0.32 0.07 0.05
-6.4: 0.35 0.07 0.07
-6.2: 0.39 0.06 0.10
-6.0: 0.39 0.05 0.12
-5.8: 0.40 0.04 0.14
-5.6: 0.45 0.04 0.18
-5.4: 0.56 0.04 0.26
-5.2: 0.74 0.05 0.40
-5.0: 0.91 0.05 0.55
-4.8: 1.18 0.05 0.80
-4.6: 1.63 0.06 1.22
-4.4: 1.98 0.06 1.57
-4.2: 2.12 0.05 1.75
-4.0: 2.29 0.05 1.94
-3.8: 2.49 0.04 2.17
-3.6: 2.67 0.05 2.37
-3.4: 2.23 0.04 1.98
-3.2: 1.19 0.02 1.01
-3.0: 0.73 0.02 0.57
-2.8: 0.89 0.01 0.70
-2.6: 0.76 0.01 0.55
-2.4: 0.57 0.01 0.35
-2.2: 0.45 0.01 0.25
-2.0: 0.40 0.01 0.20
-1.8: 0.37 0.01 0.16
-1.6: 0.37 0.01 0.15
-1.4: 0.31 0.01 0.12
-1.2: 0.29 0.01 0.10
-1.0: 0.28 0.01 0.09
-0.8: 0.27 0.01 0.08
-0.6: 0.24 0.01 0.07
-0.4: 0.24 0.01 0.07
-0.2: 0.21 0.01 0.05
0.0: 0.19 0.01 0.05
0.2: 0.15 0.01 0.04
0.4: 0.15 0.01 0.03
0.6: 0.16 0.01 0.04
0.8: 0.19 0.01 0.04
1.0: 0.22 0.01 0.04
1.2: 0.29 0.01 0.06
1.4: 0.34 0.01 0.07
1.6: 0.33 0.01 0.06
1.8: 0.35 0.01 0.06
2.0: 0.31 0.01 0.05
2.2: 0.33 0.02 0.05
2.4: 0.32 0.02 0.05
2.6: 0.33 0.01 0.05
2.8: 0.34 0.02 0.05
3.0: 0.33 0.02 0.05
3.2: 0.32 0.02 0.04
3.4: 0.34 0.02 0.04
3.6: 0.34 0.02 0.04
3.8: 0.41 0.02 0.05
4.0: 0.36 0.02 0.04
4.2: 0.33 0.02 0.04
4.4: 0.32 0.01 0.04
4.6: 0.34 0.01 0.04
4.8: 0.35 0.02 0.04
5.0: 0.35 0.02 0.04
5.2: 0.34 0.02 0.04
5.4: 0.36 0.02 0.04
5.6: 0.35 0.02 0.04
5.8: 0.39 0.02 0.04
6.0: 0.36 0.02 0.04

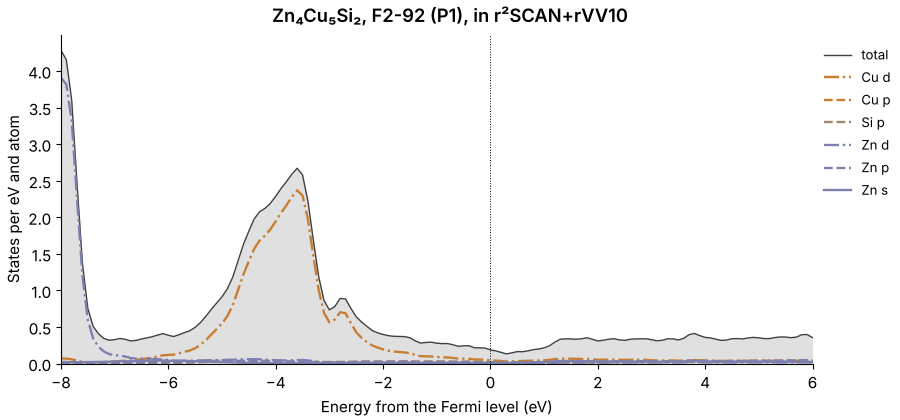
Density of states of F2-92, smeared by 0.1 eV. It is a metal. No bands along a path were calculated for this cell of 44 atoms.

S1095, an ordered state, has 22 atoms in the cell that was calculated.
Its relaxation, from the learned potential's structure, with the volume in Å³/atom, the pressure in GPa, the largest force in eV/Å and the energy in meV/atom above the last step's:
13.043 -2.79 0.133 +3.33
12.773 +0.01 0.092 +0.17
12.724 +0.29 0.077 +0.27
12.763 +0.05 0.025 0.00
Relaxed:
P1; a 4.748, b 6.411, c 9.226, α 89.8, β 89.2, γ 89.7
Zn 0.231 0.096 0.629
Zn 0.742 0.604 0.879
Zn 0.252 0.263 0.374
Zn 0.720 0.765 0.137
Zn 0.970 0.038 0.955
Zn 0.007 0.524 0.555
Zn 0.486 0.340 0.063
Zn 0.732 0.856 0.646
Si 0.225 0.734 0.749
Si 0.732 0.241 0.765
Si 0.235 0.632 0.265
Si 0.740 0.135 0.248
Cu 0.473 0.986 0.889
Cu 0.499 0.491 0.617
Cu 0.981 0.882 0.395
Cu 0.987 0.389 0.121
Cu 0.262 0.005 0.167
Cu 0.699 0.510 0.347
Cu 0.744 0.189 0.507
Cu 0.228 0.686 0.005
Cu 0.483 0.879 0.403
Cu 0.203 0.364 0.840
Zn has 8 to 13 neighbours at 2.42–3.03 Å (uncounted ones from 2.83); Cu has 9 to 12 neighbours at 2.32–2.84 Å (uncounted ones from 2.76); Si has 7 to 9 neighbours at 2.32–2.76 Å (uncounted ones from 2.70).

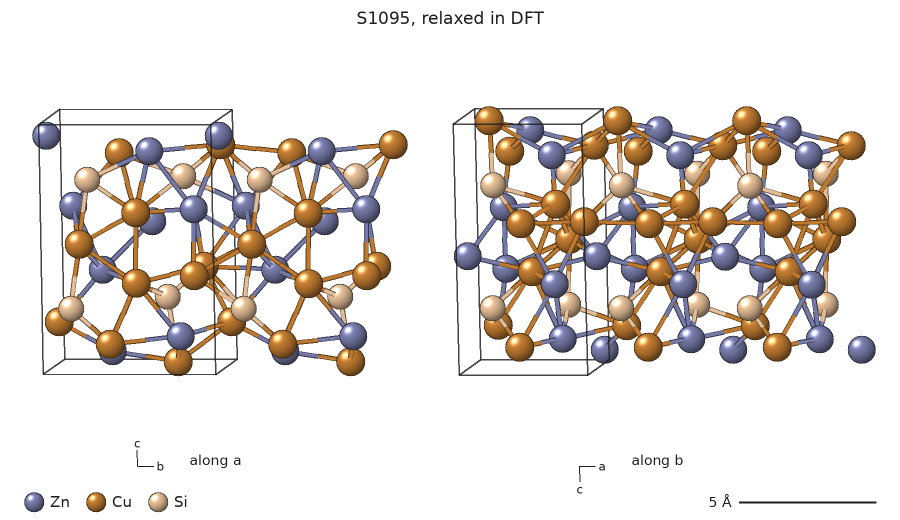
S1095, relaxed in DFT, seen along a (left) and along b (right), with its conventional cell outlined.

Volume 12.76 Å³/atom. Energy +28.4 meV/atom above DFT's lowest, where the learned potential had +26.0 above its own lowest of these.
On the final k-mesh, 7×5×4, the largest force is 0.068 eV/Å.
It is a metal, with 0.147 states per eV and atom at the Fermi level, whose weight in the atoms' spheres is 37% Cu d, 14% Cu p, 13% Si p, 11% Zn p and 9% Zn s.
The relaxation and the bands in r²SCAN+rVV10 took 3011 s on 16 CPU cores (AMD EPYC).
The bands nearest the Fermi level, in eV from it:
Γ: -1.92 -1.89 -1.62 -1.53 -1.12 -1.02 -0.82 -0.20 0.10 0.38 0.83 1.07 1.34 1.78 1.98 2.06
X: -2.00 -1.87 -1.81 -1.16 -1.06 -0.70 -0.50 0.11 0.30 0.49 0.57 0.77 0.84 1.21 1.35 2.30
Y: -2.02 -2.00 -1.76 -1.75 -1.62 -1.43 -1.41 -0.48 -0.43 0.10 0.21 0.68 0.80 1.33 1.49 3.34
Z: -2.38 -2.20 -2.11 -1.97 -1.95 -1.74 -1.46 -1.06 -0.99 1.66 1.71 2.24 2.31 2.55 2.81 2.88
R: -2.44 -2.34 -2.07 -1.38 -1.27 -0.59 -0.47 0.36 0.60 1.21 1.44 2.01 2.13 2.53 2.68 3.34
T: -1.70 -1.55 -1.30 -0.93 -0.71 -0.50 -0.45 -0.13 0.03 0.56 0.66 1.08 1.30 1.46 1.61 2.24
U: -2.66 -2.60 -2.30 -1.83 -1.57 -1.03 -0.98 -0.64 -0.08 0.07 0.49 1.92 2.25 2.58 3.22 4.18
V: -1.95 -1.88 -1.80 -1.68 -1.49 -0.57 -0.53 -0.06 0.01 0.84 0.86 1.26 1.46 2.01 2.08 2.20
0.5 of the way from Γ to X: -1.90 -1.82 -1.42 -1.28 -1.10 -0.97 -0.67 -0.34 -0.30 0.41 0.82 1.03 1.23 1.75 2.18 2.34
0.5 of the way from Y to Γ: -1.98 -1.77 -1.71 -1.60 -1.54 -1.37 -1.23 -0.75 -0.07 0.27 0.84 0.98 1.37 1.88 2.46 2.52
0.5 of the way from Γ to Z: -2.34 -2.31 -1.86 -1.66 -1.54 -1.23 -0.79 -0.48 0.01 0.60 1.09 1.68 1.80 1.89 2.01 3.16
0.5 of the way from R to Γ: -2.31 -2.09 -1.61 -1.38 -1.06 -0.97 -0.83 -0.28 0.35 0.74 1.25 1.40 1.98 2.05 2.28 2.46
0.5 of the way from Γ to T: -2.14 -2.05 -1.96 -1.86 -1.30 -1.12 -0.56 -0.18 0.31 1.06 1.33 1.45 1.63 2.06 2.30 2.50
0.5 of the way from U to Γ: -2.33 -2.15 -1.98 -1.75 -1.60 -1.04 -0.72 -0.66 0.07 0.25 0.77 1.78 1.99 2.38 2.75 2.89
0.5 of the way from Γ to V: -2.02 -1.92 -1.64 -1.56 -1.30 -1.15 -0.79 -0.38 0.09 0.43 0.95 1.15 1.51 1.80 2.04 2.26
The density of states per eV and atom, smeared by 0.1 eV, against the energy in eV from the Fermi level. An orbital's share counts only what lies in the atoms' spheres. Energies with no states are left out. Columns: total, Cu d, Zn d.
-8.0: 4.34 0.06 3.97
-7.8: 3.50 0.04 3.25
-7.6: 1.29 0.02 1.14
-7.4: 0.43 0.02 0.27
-7.2: 0.35 0.02 0.16
-7.0: 0.33 0.03 0.11
-6.8: 0.27 0.03 0.08
-6.6: 0.31 0.05 0.07
-6.4: 0.36 0.07 0.07
-6.2: 0.29 0.07 0.04
-6.0: 0.38 0.11 0.05
-5.8: 0.45 0.15 0.05
-5.6: 0.52 0.22 0.05
-5.4: 0.63 0.31 0.04
-5.2: 0.72 0.40 0.04
-5.0: 0.92 0.57 0.04
-4.8: 1.23 0.86 0.05
-4.6: 1.54 1.17 0.05
-4.4: 1.76 1.40 0.04
-4.2: 2.16 1.77 0.05
-4.0: 2.17 1.80 0.05
-3.8: 2.15 1.82 0.04
-3.6: 2.14 1.85 0.04
-3.4: 2.12 1.88 0.03
-3.2: 1.85 1.63 0.03
-3.0: 1.50 1.29 0.02
-2.8: 0.96 0.77 0.02
-2.6: 0.63 0.43 0.01
-2.4: 0.47 0.28 0.01
-2.2: 0.42 0.22 0.01
-2.0: 0.43 0.21 0.01
-1.8: 0.40 0.17 0.01
-1.6: 0.39 0.14 0.01
-1.4: 0.37 0.13 0.01
-1.2: 0.31 0.10 0.01
-1.0: 0.33 0.10 0.01
-0.8: 0.29 0.08 0.01
-0.6: 0.24 0.07 0.01
-0.4: 0.21 0.05 0.01
-0.2: 0.11 0.03 0.01
0.0: 0.15 0.04 0.01
0.2: 0.15 0.04 0.01
0.4: 0.22 0.05 0.01
0.6: 0.24 0.05 0.01
0.8: 0.26 0.05 0.01
1.0: 0.22 0.04 0.01
1.2: 0.24 0.05 0.01
1.4: 0.26 0.05 0.01
1.6: 0.28 0.05 0.01
1.8: 0.32 0.05 0.01
2.0: 0.30 0.05 0.01
2.2: 0.36 0.06 0.02
2.4: 0.34 0.05 0.02
2.6: 0.34 0.05 0.02
2.8: 0.36 0.05 0.02
3.0: 0.32 0.04 0.01
3.2: 0.30 0.04 0.01
3.4: 0.34 0.05 0.02
3.6: 0.32 0.04 0.01
3.8: 0.31 0.04 0.01
4.0: 0.35 0.04 0.02
4.2: 0.30 0.04 0.01
4.4: 0.36 0.04 0.02
4.6: 0.35 0.04 0.02
4.8: 0.34 0.04 0.01
5.0: 0.30 0.04 0.01
5.2: 0.33 0.04 0.01
5.4: 0.34 0.04 0.02
5.6: 0.37 0.04 0.02
5.8: 0.36 0.04 0.02
6.0: 0.39 0.04 0.02

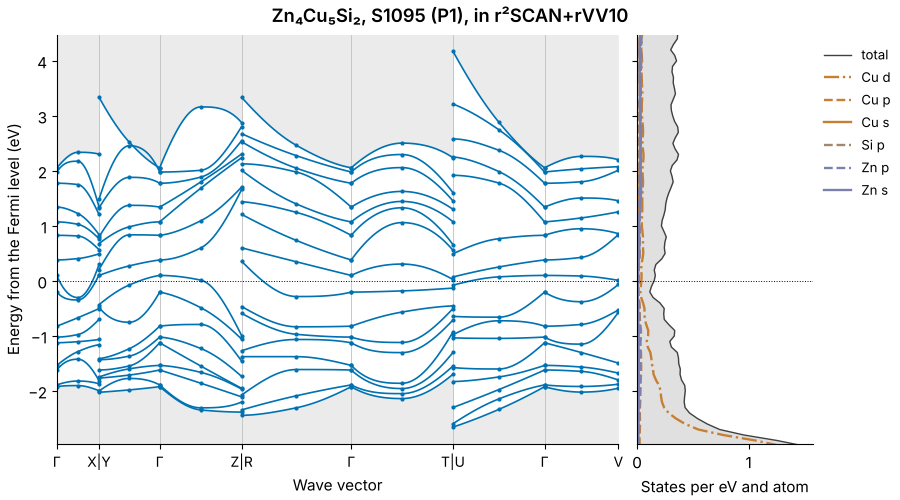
Bands and density of states of S1095, in its cell of 22 atoms. It is a metal. Dots are calculated levels and lines join them in order of energy; only 16 bands round the Fermi level were kept, and any others lie in the grey areas.
